# Growing a film: the amorphous limit and substrates: Er3Al4O4F13, polymorph S1

The nominal charges in Er3Al4O4F13 are Er +3, Al +3, O -2 and F -1.

Five copies of S1, of 96 atoms each, were melted in the learned potential at 3200 K, which is superheated and no melting point, and held there for 8 ps. Each liquid was relaxed as it stood, and also cooled from 2400 to 640 K at 55 K/ps and then relaxed.

To melt it, the crystal was expanded and heated in steps. The slowest element's mean square displacement in each step, as the median of the five, and then in each held liquid over its second half:
```
1200 K  0.50 Å²
1600 K  0.48 Å²
2000 K  1.05 Å²
2500 K  2.85 Å²
3200 K  6.65 Å²
in the liquids: 10.8 17.0 10.6 9.7 5.2 Å²
```

Energies in meV/atom at 0 K. Strongest Bragg peak (S1 has 0.68; above 0.5 not counted as a glass). Share of the nominal anions bonded to another one.
```
melt  quench   E - E(S1)  V/V(S1)  Bragg peak  paired anions
   1  at once     +107.5     1.20        0.17           0.00
   2  at once     +103.4     1.17        0.15           0.00
   3  at once      +91.1     1.15        0.19           0.00
   4  at once      +80.5     1.16        0.19           0.00
   5  at once      +74.5     1.19        0.21           0.00
   1  cooled       +73.3     1.17        0.15           0.00
   2  cooled       +62.5     1.23        0.14           0.00
   3  cooled       +69.4     1.19        0.16           0.00
   4  cooled       +49.5     1.19        0.18           0.00
   5  cooled       +58.1     1.11        0.15           0.00
at once: 5 glasses, lowest +74.5, mean +91.4, standard deviation 14.2
cooled: 5 glasses, lowest +49.5, mean +62.6, standard deviation 9.4
```

The samples are small and were cooled in picoseconds, so a real amorphous film would lie lower, and the limit is an upper bound. The standard deviation is between melts, and leaves out the error of the potential. Only lattices were compared, with nothing calculated of the interface or of reactions at it. Matches in large cells often arise by chance.

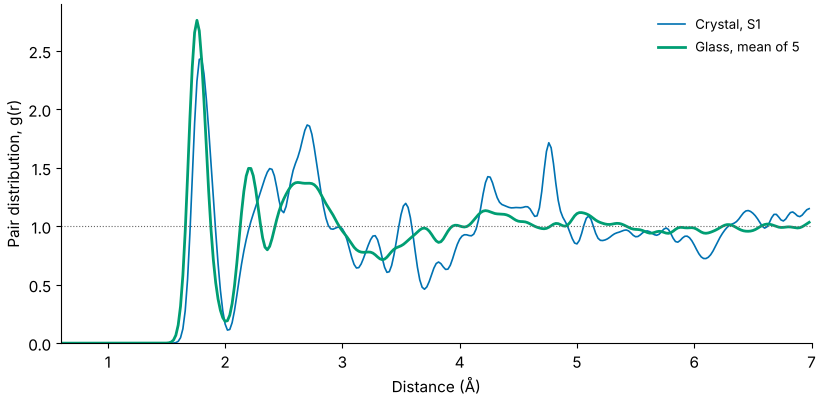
The pair distribution of all atoms in S1 and in the cooled glasses, broadened by 0.05 Å.

Each close polymorph's matches follow. Planes are indexed in the conventional cell on the first line, and a positive strain stretches the film.

```
S1: P1, a b c 4.729 7.189 8.311, angles 79.6 73.6 87.9, from DFT
substrate  face        film plane  cells, film:substrate  area (Å²)  film's strains (%)
Pt         (1 1 1)     (0 1 1)                       1:7       46.8  +2.58 -0.97
CdTe       (1 1 1)     (0 1 0)                       2:4       73.7  +0.20 -2.47
KBr        (0 0 1)     (0 1 -1)                      2:5      106.8  -0.24 -2.77
LiF        (0 0 1)     (1 0 0)                      2:15      118.6  +1.67 -0.73
substrates that match: 4 of 29
```

```
S3: P1, a b c 4.704 7.224 8.138, angles 81.9 74.6 88.0, from DFT
substrate  face        film plane  cells, film:substrate  area (Å²)  film's strains (%)
Al2O3      (0 1 -1 2)  (0 1 0)                       2:3       72.9  +1.42 -2.63
CdTe       (1 1 1)     (0 1 0)                       2:4       73.7  +2.18 -2.30
KBr        (0 0 1)     (0 1 -1)                      2:5      106.8  +1.70 -1.75
Pt         (1 1 1)     (0 1 -1)                     2:16      106.9  +2.30 -2.24
MgF2       (0 0 1)     (0 1 -1)                      2:5      105.6  +1.10 -2.33
TiO2       (0 0 1)     (0 1 -1)                      2:5      105.0  +0.83 -2.59
substrates that match: 7 of 29, the first 6 shown
```

```
F2: P1, a b c 4.829 7.212 8.220, angles 95.8 106.1 92.1, from DFT, at this ordering's positions with shared sites taken as one
substrate  face        film plane  cells, film:substrate  area (Å²)  film's strains (%)
Al2O3      (0 1 -1 2)  (0 1 -1)                      2:4       97.2  +1.91 -1.77
ZnO        (0 0 0 1)   (0 1 1)                      2:12      108.5  +1.66 -2.13
SrTiO3     (1 1 0)     (0 1 1)                       2:5      107.4  +1.07 -2.55
Pt         (1 1 1)     (0 1 1)                      2:16      106.9  +0.92 -2.82
substrates that match: 4 of 29
```

```
S2: P1, a b c 5.048 9.768 12.140, angles 93.0 101.3 96.2, from DFT, at this ordering's positions with shared sites taken as one
substrate  face        film plane  cells, film:substrate  area (Å²)  film's strains (%)
Cu         (1 1 1)     (0 1 -2)                     1:20      109.8  +0.75 -1.84
MgO        (1 1 1)     (0 0 1)                      2:13       98.7  +1.97 -1.30
LiF        (0 0 1)     (0 1 0)                      2:15      118.6  +0.45 -1.75
Au         (1 1 1)     (0 1 0)                      2:16      116.6  -0.26 -2.71
substrates that match: 4 of 29
```

```
S19: P1, a b c 6.099 6.831 7.380, angles 88.4 83.0 77.7, from DFT
substrate  face        film plane  cells, film:substrate  area (Å²)  film's strains (%)
MgF2       (1 1 0)     (0 0 1)                       2:4       78.8  -0.54 -2.74
Pt         (1 1 1)     (1 0 0)                      2:15      100.2  +2.15 -2.64
LiF        (0 0 1)     (0 1 -1)                     2:15      118.6  +1.06 -2.99
substrates that match: 3 of 29
```

```
S10: P1, a b c 4.967 9.983 12.108, angles 84.3 81.6 83.7, from DFT
substrate  face        film plane  cells, film:substrate  area (Å²)  film's strains (%)
Au         (1 1 1)     (0 1 -1)                     1:11       80.2  +1.64 -1.84
Cu         (1 1 1)     (0 1 2)                      1:20      109.8  +1.63 -2.47
substrates that match: 2 of 29
```

```
F3: P1, a b c 5.033 9.864 11.959, angles 95.8 101.8 95.7, from DFT, at this ordering's positions with shared sites taken as one
substrate  face        film plane  cells, film:substrate  area (Å²)  film's strains (%)
Cu         (1 1 1)     (0 0 1)                      2:18       98.8  +1.79 -1.75
MgO        (1 1 0)     (0 0 1)                       2:8       99.2  +2.02 -1.64
Au         (1 1 1)     (0 1 0)                      2:16      116.6  -0.07 -0.94
LiF        (0 0 1)     (0 1 0)                      2:15      118.6  +1.02 -0.33
substrates that match: 4 of 29
```

```
S26: P1, a b c 5.261 7.839 8.278, angles 108.4 100.2 98.9, from DFT
substrate  face        film plane  cells, film:substrate  area (Å²)  film's strains (%)
MgO        (0 0 1)     (0 1 0)                      2:10       87.6  +2.13 +0.09
GaAs       (1 1 1)     (0 0 1)                       2:6       82.9  +2.83 -1.04
Ge         (1 1 1)     (0 0 1)                       2:6       83.1  +2.91 -0.96
SiC        (0 0 0 1)   (0 1 -1)                     2:12       98.2  +2.06 +1.12
LaAlO3     (0 0 0 1)   (0 1 -1)                      2:4       99.2  +2.58 +1.64
LiNbO3     (0 0 0 1)   (0 1 -1)                      2:4       90.6  -1.95 -2.85
substrates that match: 7 of 29, the first 6 shown
```

```
S20: P1, a b c 4.959 5.029 12.004, angles 85.6 82.6 83.4, from DFT
substrate  face        film plane  cells, film:substrate  area (Å²)  film's strains (%)
CaF2       (1 1 1)     (0 0 1)                       2:4       50.7  +2.81 -0.40
Au         (1 1 1)     (0 1 -1)                      1:9       65.6  +1.94 -1.65
Cu         (1 1 1)     (0 1 -1)                     1:12       65.9  +2.15 -1.45
KCl        (0 0 1)     (1 0 0)                       2:6      116.5  -1.11 -2.19
substrates that match: 4 of 29
```

```
S48: P1, a b c 7.666 8.014 10.120, angles 88.6 87.8 79.5, from DFT
substrates that match: 0 of 29
```

```
S80: P1, a b c 7.754 7.947 10.000, angles 86.3 86.4 78.9, from DFT
substrate  face        film plane  cells, film:substrate  area (Å²)  film's strains (%)
KCl        (0 0 1)     (1 1 0)                       1:5       97.0  -1.27 -1.54
LiF        (0 0 1)     (1 1 0)                      1:13      102.8  +1.62 +1.35
Pt         (1 1 1)     (1 1 0)                      1:15      100.2  +2.05 -1.60
BaF2       (0 0 1)     (1 1 0)                       1:5       95.0  -2.29 -2.55
TiO2       (0 0 1)     (1 1 0)                       1:5      105.0  +2.70 +2.43
MgF2       (0 0 1)     (1 1 0)                       1:5      105.6  +2.98 +2.70
substrates that match: 6 of 29
```

Those substrates' conventional cells, in Å, as relaxed in r²SCAN+rVV10:
```
Pt       Fm-3m     3.929 3.929 3.929
CdTe     F-43m     6.523 6.523 6.523
KBr      Fm-3m     6.537 6.537 6.537
LiF      Fm-3m     3.977 3.977 3.977
Al2O3    R-3c      4.750 4.750 12.962
MgF2     P4_2/mnm  4.595 4.595 3.030
TiO2     P4_2/mnm  4.583 4.583 2.951
ZnO      P6_3mc    3.231 3.231 5.201
SrTiO3   Pm-3m     3.897 3.897 3.897
Cu       Fm-3m     3.561 3.561 3.561
MgO      Fm-3m     4.187 4.187 4.187
Au       Fm-3m     4.103 4.103 4.103
GaAs     F-43m     5.649 5.649 5.649
Ge       Fd-3m     5.654 5.654 5.654
SiC      P6_3mc    3.074 3.074 10.063
LaAlO3   R-3c      5.351 5.351 13.075
LiNbO3   R3c       5.115 5.115 13.844
CaF2     Fm-3m     5.413 5.413 5.413
KCl      Fm-3m     6.230 6.230 6.230
BaF2     Fm-3m     6.166 6.166 6.166
```
